# Absorption with the atoms in motion: Zn3Ag2As2O9, polymorph S1

The nominal charges in Zn3Ag2As2O9 are Zn +2, Ag +1, As +5 and O -2.

## Absorption with the atoms in motion, of Zn3Ag2As2O9 in polymorph S1

Structure: S1 (P1), 16 atoms; these results are for that ordering alone

Displacing a supercell's atoms lets light drive transitions that the static crystal forbids, by momentum or by symmetry, and it shifts and smears the allowed ones. So the independent-particle spectrum of the main supercell of 144 atoms, from the calculation of the gap against temperature, is compared at rest and as displaced for 300 K. Each is VASP's, in r²SCAN+rVV10 at the held density, on a 3×3×2 mesh of 9 distinct wave vectors, with Gaussians of 0.1 eV. It is used up to 5.50 eV, within which the empty bands cover every transition. The density comes from one wave vector and the mesh need not have the crystal's symmetry, so directions that should be alike can differ a little.

### At rest

The least gap on the mesh is 1.4989 eV. VASP printed these diagonal components:

```
  frequency dependent IMAGINARY DIELECTRIC FUNCTION (independent particle, no local field effects) density-density
     E(ev)      X         Y         Z
    0.500000    0.000000    0.000000    0.000000
    0.600000    0.000000    0.000000    0.000000
    0.700000    0.000000    0.000000    0.000000
    0.800000    0.000000    0.000000    0.000000
    0.900000    0.000000    0.000000    0.000000
    1.000000    0.000000    0.000000    0.000000
    1.100000    0.000000    0.000000    0.000000
    1.200000    0.000000    0.000000    0.000000
    1.300000    0.000003    0.000024    0.000042
    1.400000    0.000264    0.002073    0.003731
    1.500000    0.004057    0.025438    0.045714
    1.600000    0.022850    0.054835    0.099448
    1.700000    0.065259    0.081620    0.111281
    1.800000    0.136737    0.201262    0.079203
    1.900000    0.237559    0.197987    0.068233
    2.000000    0.203653    0.128636    0.227949
    2.100000    0.176757    0.247270    0.524959
    2.200000    0.473426    0.397420    0.438185
    2.300000    0.693534    0.378631    0.474884
    2.400000    0.660794    0.559086    0.565573
    2.500000    0.484372    0.628203    0.479144
    2.600000    0.399860    0.598343    0.622964
    2.700000    0.612297    0.918627    0.730183
    2.800000    0.699817    0.843408    0.723972
    2.900000    0.691824    0.731336    0.616929
    3.000000    0.733129    0.868308    0.834554
    3.100000    0.767995    1.028788    1.179480
    3.200000    0.829664    0.937936    1.186639
    3.300000    0.946751    0.809455    1.214897
    3.400000    0.960684    0.707407    1.306744
    3.500000    0.921586    0.928690    1.475186
    3.600000    1.098569    1.079115    1.317442
    3.700000    1.014168    0.985626    1.120437
    3.800000    0.809323    0.954407    1.171596
    3.900000    0.951010    0.997250    1.338972
    4.000000    1.007913    1.103981    1.415466
    4.100000    0.963443    1.193974    1.612385
    4.200000    1.149373    1.226666    1.648590
    4.300000    1.272748    1.137442    1.618141
    4.400000    1.273880    1.165883    1.573325
    4.500000    1.433085    1.292047    1.786641
    4.600000    1.480114    1.347569    1.883774
    4.700000    1.453843    1.296313    1.686163
    4.800000    1.688108    1.519790    1.967215
    4.900000    1.794877    1.576259    2.125177
    5.000000    1.813555    1.684154    2.132756
    5.100000    1.956876    1.906771    2.249553
    5.200000    1.892497    1.859601    2.211307
    5.300000    1.826059    1.889752    2.015425
    5.400000    1.862594    2.013839    1.973653
```

### At 300 K, pattern 1, forward

The least gap on the mesh is 1.0130 eV. VASP printed these diagonal components:

```
  frequency dependent IMAGINARY DIELECTRIC FUNCTION (independent particle, no local field effects) density-density
     E(ev)      X         Y         Z
    0.500000    0.000000    0.000000    0.000000
    0.600000    0.000000    0.000000    0.000000
    0.700000    0.000000    0.000001    0.000000
    0.800000    0.000032    0.000203    0.000052
    0.900000    0.001224    0.008248    0.001919
    1.000000    0.008134    0.055157    0.012304
    1.100000    0.020771    0.087946    0.034658
    1.200000    0.030481    0.068515    0.061829
    1.300000    0.037328    0.033195    0.063068
    1.400000    0.043144    0.043169    0.061975
    1.500000    0.050234    0.110056    0.093067
    1.600000    0.088192    0.160467    0.142588
    1.700000    0.129556    0.185687    0.199334
    1.800000    0.183344    0.218350    0.249638
    1.900000    0.264964    0.248863    0.298752
    2.000000    0.336930    0.314715    0.435027
    2.100000    0.454137    0.367444    0.550468
    2.200000    0.667103    0.409659    0.615863
    2.300000    0.800714    0.539212    0.578581
    2.400000    0.794253    0.637533    0.584013
    2.500000    0.679581    0.747856    0.700871
    2.600000    0.630052    0.828808    0.833193
    2.700000    0.673368    0.880605    0.885509
    2.800000    0.739559    0.836640    0.864374
    2.900000    0.810018    0.835044    0.964909
    3.000000    0.901617    0.928317    1.155396
    3.100000    0.930965    0.986676    1.329999
    3.200000    1.003087    0.966962    1.358249
    3.300000    1.079082    0.933998    1.351800
    3.400000    1.085495    1.000721    1.387496
    3.500000    1.059801    1.054755    1.393090
    3.600000    1.052470    1.060610    1.415469
    3.700000    1.053486    1.059186    1.429529
    3.800000    1.087140    1.059193    1.473204
    3.900000    1.106506    1.181172    1.536657
    4.000000    1.157636    1.258690    1.607689
    4.100000    1.268099    1.279621    1.697857
    4.200000    1.357322    1.325705    1.770445
    4.300000    1.448682    1.366000    1.829067
    4.400000    1.480241    1.414601    1.907577
    4.500000    1.472170    1.440364    1.974356
    4.600000    1.540669    1.531533    2.075971
    4.700000    1.661284    1.650433    2.129658
    4.800000    1.770818    1.742502    2.136255
    4.900000    1.789160    1.800619    2.176909
    5.000000    1.805055    1.883299    2.237638
    5.100000    1.858855    1.968765    2.237567
    5.200000    1.888853    1.978812    2.210932
    5.300000    1.949894    1.943139    2.187430
    5.400000    1.960871    1.995026    2.240385
```

### At 300 K, pattern 1, reversed

The least gap on the mesh is 0.9779 eV. VASP printed these diagonal components:

```
  frequency dependent IMAGINARY DIELECTRIC FUNCTION (independent particle, no local field effects) density-density
     E(ev)      X         Y         Z
    0.500000    0.000000    0.000000    0.000000
    0.600000    0.000000    0.000000    0.000000
    0.700000    0.000002    0.000002    0.000010
    0.800000    0.000170    0.000169    0.001017
    0.900000    0.002384    0.002258    0.013559
    1.000000    0.007470    0.004557    0.027116
    1.100000    0.014840    0.004293    0.021687
    1.200000    0.018440    0.010367    0.029891
    1.300000    0.033126    0.029129    0.055907
    1.400000    0.053955    0.040980    0.073239
    1.500000    0.083166    0.046914    0.073340
    1.600000    0.080320    0.096194    0.080360
    1.700000    0.103422    0.132184    0.136402
    1.800000    0.182880    0.140468    0.218889
    1.900000    0.283784    0.162468    0.329947
    2.000000    0.366428    0.298765    0.420056
    2.100000    0.459264    0.511601    0.442624
    2.200000    0.526025    0.582391    0.463560
    2.300000    0.577827    0.609084    0.522976
    2.400000    0.599776    0.634007    0.596283
    2.500000    0.582457    0.709347    0.619653
    2.600000    0.637816    0.812440    0.677490
    2.700000    0.659172    0.858127    0.795048
    2.800000    0.723183    0.881252    0.928588
    2.900000    0.817245    0.958144    0.979930
    3.000000    0.875601    1.024012    0.996526
    3.100000    0.959167    1.016583    1.126668
    3.200000    0.936408    0.934678    1.264591
    3.300000    0.976636    0.903174    1.375984
    3.400000    1.048505    0.943621    1.358385
    3.500000    1.046314    0.996212    1.305085
    3.600000    1.024797    1.021302    1.256337
    3.700000    1.035853    1.027876    1.277069
    3.800000    1.067777    1.080622    1.418629
    3.900000    1.106098    1.157923    1.553556
    4.000000    1.143125    1.218045    1.555014
    4.100000    1.216773    1.242061    1.551529
    4.200000    1.304712    1.237022    1.660918
    4.300000    1.392696    1.282663    1.767563
    4.400000    1.477712    1.368317    1.857676
    4.500000    1.526285    1.495563    1.903727
    4.600000    1.553363    1.581779    1.913322
    4.700000    1.633592    1.662046    1.973227
    4.800000    1.748833    1.758240    2.000917
    4.900000    1.779558    1.864979    2.037485
    5.000000    1.828270    1.950670    2.061004
    5.100000    1.844998    1.968240    2.050998
    5.200000    1.882775    1.939259    2.026969
    5.300000    1.962518    1.997323    2.015499
    5.400000    2.006917    2.055261    2.025442
```

### At 300 K, pattern 2, forward

The least gap on the mesh is 1.1594 eV. VASP printed these diagonal components:

```
  frequency dependent IMAGINARY DIELECTRIC FUNCTION (independent particle, no local field effects) density-density
     E(ev)      X         Y         Z
    0.500000    0.000000    0.000000    0.000000
    0.600000    0.000000    0.000000    0.000000
    0.700000    0.000000    0.000000    0.000000
    0.800000    0.000000    0.000000    0.000000
    0.900000    0.000002    0.000005    0.000004
    1.000000    0.000143    0.000358    0.000296
    1.100000    0.001946    0.003430    0.004174
    1.200000    0.008282    0.007264    0.020188
    1.300000    0.019254    0.015477    0.048335
    1.400000    0.035532    0.036026    0.069648
    1.500000    0.068549    0.083919    0.102800
    1.600000    0.109889    0.144941    0.129990
    1.700000    0.156134    0.168585    0.209790
    1.800000    0.189311    0.198435    0.300609
    1.900000    0.234812    0.265918    0.379104
    2.000000    0.319741    0.388911    0.398380
    2.100000    0.441626    0.519113    0.454058
    2.200000    0.542133    0.637696    0.528745
    2.300000    0.650096    0.654865    0.626558
    2.400000    0.633004    0.665757    0.684367
    2.500000    0.655586    0.722587    0.727216
    2.600000    0.671636    0.831630    0.798115
    2.700000    0.712259    0.831577    0.829967
    2.800000    0.790089    0.856080    0.856509
    2.900000    0.841201    0.991286    0.997650
    3.000000    0.928670    1.006127    1.146556
    3.100000    0.960798    0.985364    1.223505
    3.200000    0.989989    0.913634    1.322994
    3.300000    1.064533    0.962939    1.392725
    3.400000    1.122603    1.067596    1.413446
    3.500000    1.085009    1.067714    1.391193
    3.600000    1.026785    1.034344    1.352539
    3.700000    1.075811    1.118518    1.399068
    3.800000    1.120779    1.157070    1.543151
    3.900000    1.134502    1.174631    1.666156
    4.000000    1.223225    1.228887    1.747144
    4.100000    1.294373    1.282523    1.773539
    4.200000    1.365426    1.316177    1.797176
    4.300000    1.508828    1.362762    1.851418
    4.400000    1.587955    1.461986    1.883590
    4.500000    1.606077    1.487724    1.920324
    4.600000    1.652550    1.525660    2.045458
    4.700000    1.731808    1.627862    2.126569
    4.800000    1.825984    1.719520    2.143079
    4.900000    1.898505    1.814037    2.115542
    5.000000    1.970664    1.884144    2.141128
    5.100000    1.986682    1.874424    2.172104
    5.200000    1.963504    1.892471    2.095707
    5.300000    1.934632    1.891328    2.035809
    5.400000    1.971511    1.873268    2.062643
```

### At 300 K, pattern 2, reversed

The least gap on the mesh is 1.1103 eV. VASP printed these diagonal components:

```
  frequency dependent IMAGINARY DIELECTRIC FUNCTION (independent particle, no local field effects) density-density
     E(ev)      X         Y         Z
    0.500000    0.000000    0.000000    0.000000
    0.600000    0.000000    0.000000    0.000000
    0.700000    0.000000    0.000000    0.000000
    0.800000    0.000000    0.000000    0.000000
    0.900000    0.000021    0.000009    0.000063
    1.000000    0.000620    0.000253    0.001908
    1.100000    0.003299    0.001414    0.010416
    1.200000    0.008971    0.010354    0.028176
    1.300000    0.024069    0.051649    0.056662
    1.400000    0.044943    0.081595    0.083883
    1.500000    0.060756    0.065895    0.093529
    1.600000    0.074406    0.049730    0.084503
    1.700000    0.112148    0.110071    0.092978
    1.800000    0.184859    0.207682    0.174194
    1.900000    0.296728    0.276433    0.324253
    2.000000    0.407308    0.295826    0.430735
    2.100000    0.516886    0.341715    0.463287
    2.200000    0.588293    0.417471    0.491362
    2.300000    0.621640    0.530781    0.545881
    2.400000    0.592243    0.592400    0.648661
    2.500000    0.645153    0.660105    0.717100
    2.600000    0.676668    0.794979    0.707026
    2.700000    0.710907    0.867868    0.754787
    2.800000    0.789583    0.911122    0.857011
    2.900000    0.821695    0.928661    1.001855
    3.000000    0.819930    0.946196    1.093123
    3.100000    0.958872    0.949938    1.160492
    3.200000    1.066476    0.942934    1.259728
    3.300000    1.043536    0.969066    1.336113
    3.400000    1.028554    1.044837    1.379083
    3.500000    1.060319    1.104429    1.355463
    3.600000    1.100651    1.101164    1.375974
    3.700000    1.161406    1.124668    1.422042
    3.800000    1.205778    1.186137    1.492947
    3.900000    1.229101    1.206887    1.524851
    4.000000    1.209358    1.239995    1.597451
    4.100000    1.225802    1.301450    1.704181
    4.200000    1.316938    1.374807    1.778804
    4.300000    1.455161    1.441884    1.867267
    4.400000    1.599782    1.507686    1.958030
    4.500000    1.692219    1.506431    1.952076
    4.600000    1.754307    1.557738    1.977899
    4.700000    1.750727    1.690960    2.041309
    4.800000    1.757772    1.811667    2.095037
    4.900000    1.816736    1.862367    2.198086
    5.000000    1.824264    1.902198    2.231345
    5.100000    1.838472    1.948687    2.189905
    5.200000    1.865827    1.972085    2.171866
    5.300000    1.897635    1.969807    2.153569
    5.400000    1.932190    1.959030    2.098142
```

### The onset and the weight

VASP's data file has the same curves more finely. Averaged over the three directions, over steps of 0.02 eV, and over each pair of arrangements, they are:

```
E (eV), at rest, pattern 1, pattern 2
0.78 0.0000 0.0001 0.0000
0.80 0.0000 0.0003 0.0000
0.82 0.0000 0.0006 0.0000
0.84 0.0000 0.0011 0.0000
0.86 0.0000 0.0019 0.0000
0.88 0.0000 0.0032 0.0000
0.90 0.0000 0.0050 0.0000
0.92 0.0000 0.0072 0.0000
0.94 0.0000 0.0099 0.0001
0.96 0.0000 0.0130 0.0002
0.98 0.0000 0.0161 0.0004
1.00 0.0000 0.0191 0.0006
1.02 0.0000 0.0219 0.0010
1.04 0.0000 0.0244 0.0015
1.06 0.0000 0.0267 0.0022
1.08 0.0000 0.0288 0.0031
1.10 0.0000 0.0307 0.0041
1.12 0.0000 0.0325 0.0054
1.14 0.0000 0.0340 0.0069
1.16 0.0000 0.0352 0.0087
1.18 0.0000 0.0360 0.0110
1.20 0.0000 0.0366 0.0139
1.22 0.0000 0.0371 0.0174
1.24 0.0000 0.0378 0.0215
1.26 0.0000 0.0388 0.0260
1.28 0.0000 0.0402 0.0309
1.30 0.0000 0.0420 0.0359
1.32 0.0001 0.0440 0.0408
1.34 0.0002 0.0461 0.0455
1.36 0.0005 0.0482 0.0500
1.38 0.0010 0.0503 0.0544
1.40 0.0021 0.0528 0.0586
1.42 0.0040 0.0558 0.0628
1.44 0.0070 0.0596 0.0670
1.46 0.0116 0.0643 0.0713
1.48 0.0177 0.0700 0.0753
1.50 0.0251 0.0761 0.0792
1.52 0.0332 0.0825 0.0828
1.54 0.0413 0.0889 0.0863
1.56 0.0484 0.0952 0.0898
1.58 0.0543 0.1015 0.0939
1.60 0.0590 0.1081 0.0990
1.62 0.0631 0.1151 0.1053
1.64 0.0673 0.1226 0.1129
1.66 0.0723 0.1306 0.1216
1.68 0.0785 0.1390 0.1313
1.70 0.0861 0.1478 0.1417
1.72 0.0952 0.1571 0.1528
1.74 0.1055 0.1669 0.1649
1.76 0.1167 0.1772 0.1782
1.78 0.1282 0.1879 0.1930
1.80 0.1390 0.1989 0.2093
1.82 0.1485 0.2103 0.2266
1.84 0.1561 0.2222 0.2446
1.86 0.1618 0.2350 0.2625
1.88 0.1656 0.2492 0.2798
1.90 0.1678 0.2649 0.2961
1.92 0.1689 0.2823 0.3117
1.94 0.1697 0.3012 0.3268
1.96 0.1717 0.3211 0.3418
1.98 0.1768 0.3415 0.3573
2.00 0.1872 0.3620 0.3735
2.02 0.2040 0.3825 0.3903
2.04 0.2273 0.4030 0.4075
2.06 0.2554 0.4235 0.4243
2.08 0.2858 0.4440 0.4406
2.10 0.3162 0.4642 0.4561
2.12 0.3448 0.4835 0.4711
2.14 0.3711 0.5014 0.4860
2.16 0.3949 0.5174 0.5014
2.18 0.4166 0.5315 0.5175
2.20 0.4362 0.5440 0.5343
2.22 0.4539 0.5556 0.5512
2.24 0.4699 0.5672 0.5675
2.26 0.4851 0.5792 0.5824
2.28 0.5001 0.5919 0.5949
2.30 0.5157 0.6047 0.6048
2.32 0.5322 0.6166 0.6122
2.34 0.5494 0.6264 0.6178
2.36 0.5666 0.6336 0.6230
2.38 0.5824 0.6381 0.6288
2.40 0.5948 0.6410 0.6362
2.42 0.6009 0.6436 0.6453
2.44 0.5977 0.6475 0.6556
2.46 0.5837 0.6537 0.6665
2.48 0.5598 0.6625 0.6773
2.50 0.5307 0.6734 0.6880
2.52 0.5038 0.6856 0.6987
2.54 0.4872 0.6983 0.7100
2.56 0.4870 0.7110 0.7221
2.58 0.5058 0.7238 0.7345
2.60 0.5411 0.7366 0.7466
2.62 0.5874 0.7495 0.7572
2.64 0.6375 0.7620 0.7659
2.66 0.6848 0.7736 0.7727
2.68 0.7242 0.7836 0.7786
2.70 0.7530 0.7919 0.7847
2.72 0.7705 0.7988 0.7921
2.74 0.7775 0.8051 0.8017
2.76 0.7760 0.8118 0.8137
2.78 0.7681 0.8196 0.8277
2.80 0.7555 0.8290 0.8435
2.82 0.7399 0.8403 0.8605
2.84 0.7225 0.8529 0.8782
2.86 0.7051 0.8663 0.8962
2.88 0.6899 0.8802 0.9138
2.90 0.6806 0.8942 0.9303
2.92 0.6808 0.9088 0.9451
2.94 0.6938 0.9243 0.9582
2.96 0.7211 0.9414 0.9696
2.98 0.7618 0.9602 0.9801
3.00 0.8122 0.9803 0.9901
3.02 0.8661 1.0005 1.0002
3.04 0.9161 1.0194 1.0105
3.06 0.9557 1.0358 1.0207
3.08 0.9808 1.0487 1.0305
3.10 0.9914 1.0582 1.0398
3.12 0.9909 1.0645 1.0484
3.14 0.9854 1.0688 1.0566
3.16 0.9805 1.0719 1.0649
3.18 0.9802 1.0746 1.0736
3.20 0.9849 1.0774 1.0826
3.22 0.9925 1.0806 1.0919
3.24 0.9990 1.0847 1.1011
3.26 1.0013 1.0898 1.1102
3.28 0.9980 1.0961 1.1191
3.30 0.9903 1.1035 1.1282
3.32 0.9809 1.1115 1.1378
3.34 0.9737 1.1195 1.1480
3.36 0.9719 1.1268 1.1583
3.38 0.9778 1.1328 1.1679
3.40 0.9921 1.1373 1.1759
3.42 1.0134 1.1404 1.1814
3.44 1.0390 1.1423 1.1840
3.46 1.0653 1.1433 1.1839
3.48 1.0889 1.1433 1.1814
3.50 1.1082 1.1425 1.1773
3.52 1.1236 1.1412 1.1725
3.54 1.1366 1.1397 1.1679
3.56 1.1485 1.1385 1.1646
3.58 1.1588 1.1381 1.1636
3.60 1.1645 1.1385 1.1655
3.62 1.1613 1.1396 1.1706
3.64 1.1459 1.1409 1.1789
3.66 1.1178 1.1424 1.1898
3.68 1.0806 1.1443 1.2028
3.70 1.0404 1.1473 1.2170
3.72 1.0045 1.1522 1.2318
3.74 0.9788 1.1596 1.2465
3.76 0.9663 1.1700 1.2605
3.78 0.9672 1.1830 1.2732
3.80 0.9789 1.1978 1.2842
3.82 0.9982 1.2137 1.2935
3.84 1.0218 1.2297 1.3013
3.86 1.0470 1.2454 1.3084
3.88 1.0721 1.2600 1.3153
3.90 1.0956 1.2736 1.3228
3.92 1.1167 1.2858 1.3311
3.94 1.1349 1.2967 1.3405
3.96 1.1502 1.3063 1.3510
3.98 1.1634 1.3151 1.3624
4.00 1.1758 1.3234 1.3743
4.02 1.1890 1.3319 1.3863
4.04 1.2039 1.3411 1.3980
4.06 1.2206 1.3515 1.4091
4.08 1.2386 1.3632 1.4198
4.10 1.2566 1.3760 1.4303
4.12 1.2738 1.3895 1.4410
4.14 1.2905 1.4031 1.4523
4.16 1.3073 1.4165 1.4644
4.18 1.3246 1.4296 1.4774
4.20 1.3414 1.4427 1.4916
4.22 1.3554 1.4561 1.5071
4.24 1.3636 1.4699 1.5239
4.26 1.3638 1.4844 1.5420
4.28 1.3560 1.4993 1.5612
4.30 1.3427 1.5144 1.5812
4.32 1.3284 1.5294 1.6015
4.34 1.3178 1.5440 1.6210
4.36 1.3149 1.5581 1.6389
4.38 1.3217 1.5716 1.6542
4.40 1.3382 1.5843 1.6663
4.42 1.3633 1.5961 1.6750
4.44 1.3948 1.6068 1.6810
4.46 1.4302 1.6167 1.6852
4.48 1.4674 1.6260 1.6891
4.50 1.5037 1.6355 1.6943
4.52 1.5363 1.6456 1.7016
4.54 1.5620 1.6569 1.7114
4.56 1.5776 1.6697 1.7235
4.58 1.5805 1.6840 1.7374
4.60 1.5697 1.6995 1.7523
4.62 1.5474 1.7159 1.7678
4.64 1.5189 1.7329 1.7834
4.66 1.4925 1.7502 1.7988
4.68 1.4772 1.7676 1.8138
4.70 1.4802 1.7850 1.8282
4.72 1.5045 1.8022 1.8418
4.74 1.5483 1.8186 1.8548
4.76 1.6053 1.8338 1.8674
4.78 1.6667 1.8475 1.8797
4.80 1.7244 1.8595 1.8922
4.82 1.7717 1.8700 1.9047
4.84 1.8053 1.8796 1.9170
4.86 1.8248 1.8888 1.9290
4.88 1.8324 1.8982 1.9403
4.90 1.8319 1.9082 1.9508
4.92 1.8287 1.9186 1.9606
4.94 1.8281 1.9295 1.9698
4.96 1.8346 1.9404 1.9782
4.98 1.8509 1.9511 1.9858
5.00 1.8774 1.9609 1.9922
5.02 1.9115 1.9696 1.9971
5.04 1.9492 1.9768 2.0003
5.06 1.9856 1.9822 2.0020
5.08 2.0160 1.9860 2.0023
5.10 2.0370 1.9882 2.0017
5.12 2.0468 1.9889 2.0006
5.14 2.0451 1.9888 1.9992
5.16 2.0329 1.9883 1.9976
5.18 2.0127 1.9878 1.9957
5.20 1.9878 1.9880 1.9936
5.22 1.9619 1.9894 1.9911
5.24 1.9390 1.9923 1.9883
5.26 1.9221 1.9967 1.9855
5.28 1.9127 2.0025 1.9828
5.30 1.9108 2.0093 1.9805
5.32 1.9150 2.0168 1.9789
5.34 1.9231 2.0245 1.9782
5.36 1.9327 2.0323 1.9786
5.38 1.9420 2.0399 1.9801
5.40 1.9499 2.0473 1.9829
5.42 1.9563 2.0543 1.9874
5.44 1.9614 2.0609 1.9937
5.46 1.9661 2.0671 2.0021
```

Each is summed from zero, a row standing for 0.01 eV on either side, and the table gives the photon energy by which the area reaches each value. Areas are used since the mesh leaves spikes in the curve itself.

| Area under ε₂ from zero (eV) | Reached at rest by (eV) | At 300 K, pattern 1 (eV) | At 300 K, pattern 2 (eV) | Shift (meV) |
| --- | --- | --- | --- | --- |
| 0.01 | 1.668 | 1.271 | 1.429 | −318 ± 79 |
| 0.03 | 1.842 | 1.587 | 1.656 | −221 ± 34 |
| 0.1 | 2.153 | 1.954 | 1.967 | −192 ± 7 |
| 0.3 | 2.538 | 2.357 | 2.365 | −177 ± 4 |
| 1 | 3.394 | 3.191 | 3.190 | −204 ± 1 |
| 3 | 4.922 | 4.686 | 4.644 | −257 ± 21 |

The area in each window, in eV, shows how the motion changes the absorption there.

| Window (eV) | At rest | At 300 K |
| --- | --- | --- |
| 0.5 to 1.0 | 0.0000 | 0.0007 ± 0.0007 |
| 1.0 to 1.5 | 0.0011 | 0.0180 ± 0.0029 |
| 1.5 to 2.0 | 0.0556 | 0.0950 ± 0.0017 |
| 2.0 to 2.5 | 0.2241 | 0.2770 ± 0.0005 |
| 2.5 to 3.0 | 0.3365 | 0.4110 ± 0.0035 |
| 3.0 to 3.5 | 0.4935 | 0.5481 ± 0.0035 |
| 3.5 to 4.0 | 0.5423 | 0.6122 ± 0.0136 |
| 4.0 to 4.5 | 0.6609 | 0.7551 ± 0.0155 |
| 4.5 to 5.0 | 0.8298 | 0.9159 ± 0.0108 |

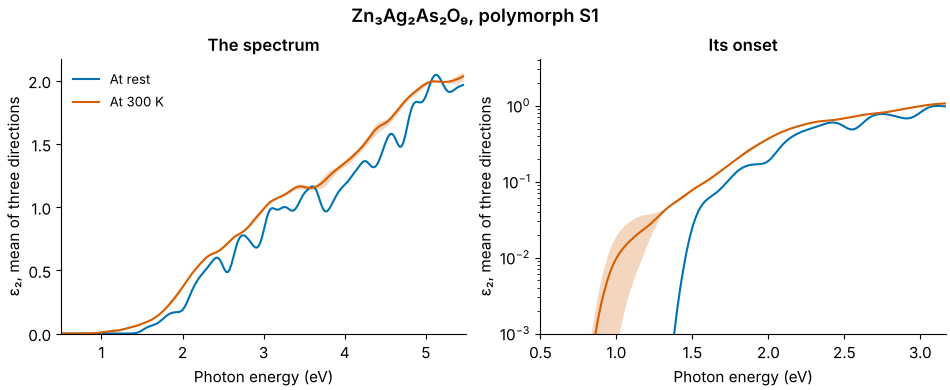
The imaginary part of the permittivity in a supercell of 144 atoms, at rest and displaced as at 300 K, on a linear and a logarithmic scale. The shading spans the two pairs of arrangements. Both curves have the same Gaussian smearing of 0.1 eV.

### Limits

The mesh's least gap at rest is 1.50 eV, against 1.26 eV at the wave vectors where the gap's shift is followed. A mesh this coarse can leave false peaks in either curve, and no finer one was tried.

The smallest areas can follow the smearing's tail and each arrangement's outermost levels, whose least gaps on the mesh are 1.01, 0.98, 1.16 and 1.11 eV. Those depend on the supercell's size, so these shifts aren't the gap's.

Electrons and holes don't interact, the gap is that of r²SCAN+rVV10, and spin–orbit coupling, thermal expansion and polar waves longer than the supercell are left out.

The bars are half the difference between two pairs of arrangements, and at least one in the last digit. They cover sampling alone, and two pairs can agree by chance.

These arrangements are among those used for the gap against temperature, so agreement with its shifts is no independent check.

The displacements are those of PET-MAD's harmonic phonons, and DFT's restoring work on them is 1.05 times the harmonic one.

### Wall time and hardware

VASP, r²SCAN+rVV10, self-consistent density and optical spectrum of a supercell of 144 atoms: a median of 85 min of wall time each (75 to 171 over 5 runs, to the nearest minute), on 60 virtual x86-64 CPUs of shared hosts, with one rank on each or on every other one
